# Polymorphs under pressure: Ga3CoCl6, polymorph S1

DFT here is VASP in r²SCAN+rVV10.

The nominal charges in Ga3CoCl6 are Ga +1, Co +3 and Cl -1.

## The polymorphs of Ga3CoCl6 under pressure

Pressure favours the denser polymorph, since its free energy rises at a rate equal to its volume. All are counted from S1, which has the lowest free energy at 300 K among those calculated in DFT, though it need not have the lowest static energy. To first order, one that lies ΔF above it and differs in volume by ΔV overtakes it at P = −ΔF/ΔV, where one GPa times one Å³ is 6.2415 meV. The static energy ΔE gives a second estimate, without vibrations or the orderings' entropy.

No new runs are needed for this. A static energy is that of the polymorph's lowest state, as it was relaxed for the ranking in r²SCAN+rVV10 without a U and with spins started parallel in those that keep moments, with no spin–orbit coupling, and a volume is the mean over its states by their shares at 300 K. The free energies are those of the polymorphs' ranking, which adds the learned potential's harmonic vibrations and the orderings' entropy to DFT's energies. A relaxation settles a volume only roughly, so a ΔV within a chosen 0.5%, here 0.106 Å³/atom, is taken to leave the crossing unresolved.

| polymorph | volume (Å³/atom) | ΔV (Å³/atom) | ΔF at 300 K (meV/atom) | static ΔE (meV/atom) | crossing at 300 K (GPa) | static crossing (GPa) |
| --- | --- | --- | --- | --- | --- | --- |
| S1 | 21.220 | 0.000 | 0.00 | 0.00 | — | — |
| F2 | 24.148 | +2.928 | +1.09 | +13.74 | none | none |
| F1 | 24.957 | +3.737 | +2.78 | +14.05 | none | none |
| S8 | 24.065 | +2.845 | +3.74 | +14.54 | none | none |
| S22 | 25.056 | +3.836 | +5.84 | +18.16 | none | none |
| S28 | 23.987 | +2.767 | +7.71 | +18.10 | none | none |
| S24 | 23.384 | +2.164 | +8.11 | +21.17 | none | none |
| S26 | 23.386 | +2.166 | +11.62 | +20.96 | none | none |
| S299 | 25.023 | +3.803 | +15.57 | +39.66 | none | none |
| S48 | 24.111 | +2.891 | +16.74 | +35.50 | none | none |
| S228 | 25.552 | +4.332 | +18.62 | +42.59 | none | none |
| S447 | 26.263 | +5.043 | +19.02 | +44.91 | none | none |
| S193 | 27.014 | +5.794 | +19.41 | +43.15 | none | none |
| S728 | 23.385 | +2.165 | +28.85 | +31.92 | none | none |

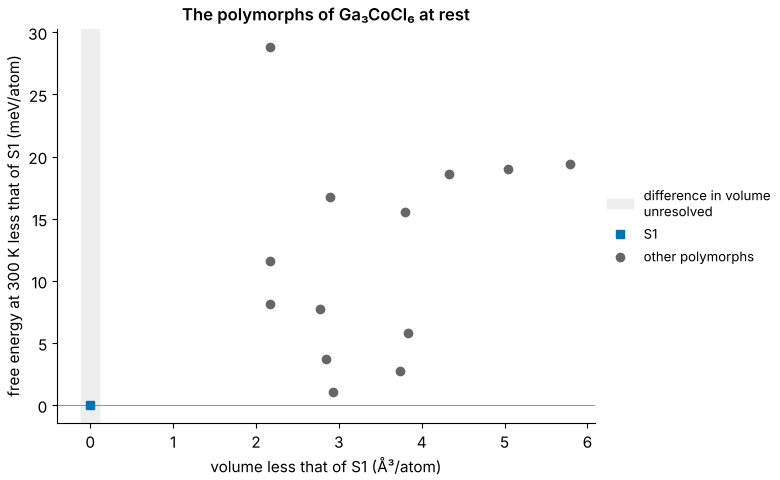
Each polymorph's free energy at 300 K against its static volume, both counted from those of S1. Pressure favours the points to the left.

First order neglects that two polymorphs may compress differently, so it holds only at a pressure that is small beside the bulk modulus. That of S1 is 35.2 GPa, and the order is followed to a fifth of it, 7.0 GPa. No polymorph that is more than 0.5% denser overtakes S1 at 300 K up to 7.0 GPa.

### How far to trust it

The thermal terms are the learned potential's and harmonic, which is poor for a polymorph with soft modes, and nothing here measures their error. The volumes are static ones at rest, so thermal expansion is left out. Only polymorphs that were calculated in DFT are compared, so a denser one that is high at rest would be missed, and so would decomposition into other compounds. The first-order comparison has no U, whose effect on that order wasn't calculated.
